# The vibrations of Fr5Hg

Fr5Hg is treated as an alloy, with no charges. These are the harmonic vibrations of its low states, in the open learned potential PET-MAD (pet-mad-s v1.6.0), an open potential that learned r²SCAN.

## S1, at 0.0 meV/atom

Harmonic phonons, in a supercell of 96 atoms: the mean frequency is 1.08 THz and the highest 2.46 THz.
This small supercell only interpolates most wave vectors, so imaginary modes in it are weak evidence of instability. They came out at q = (0, 0, 0.5), 1.26i THz (its cell is too large to follow); q = (0, 0, 0), 1.26i THz; q = (0, 0.5, 0), 1.26i THz (its cell is too large to follow); q = (0, 0.5, 0.5), 1.26i THz (its cell is too large to follow).
On the mesh, 2.5% of the modes came out below 0.3i THz. Imaginary modes count as real in what follows.
The zero-point energy is 7.0 meV/atom. The vibrational free energy is -144.6 meV/atom at 300 K and -689.6 at 900 K, with entropies of 8.60 and 11.89 k per atom.


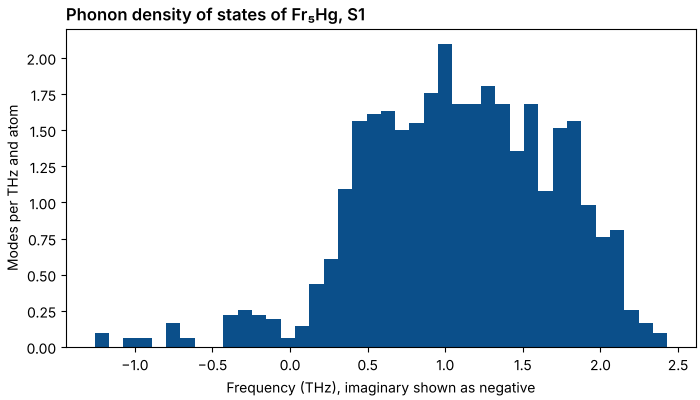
The harmonic phonon density of states of S1, from a supercell of 96 atoms in the learned potential. The mean frequency is 1.08 THz and the highest drawn 2.43 THz.

Further known sources of error: a numerical error that none of the above covers.
